# Growing a film: the amorphous limit and substrates: KRbTlP3O9, polymorph F1

The nominal charges in KRbTlP3O9 are K +1, Rb +1, Tl +1, P +5 and O -2.

Five copies of S1, of 120 atoms each, were melted in the learned potential at 3200 K, which is superheated and no melting point, and held there for 8 ps. Each liquid was relaxed as it stood, and also cooled from 2400 to 640 K at 55 K/ps and then relaxed.

To melt it, the crystal was expanded and heated in steps. The slowest element's mean square displacement in each step, as the median of the five, and then in each held liquid over its second half:
```
1200 K  1.40 Å²
1600 K  1.67 Å²
2000 K  3.09 Å²
2500 K  3.75 Å²
3200 K  7.51 Å²
in the liquids: 11.7 16.1 16.6 20.6 11.6 Å²
```

Energies in meV/atom at 0 K. Strongest Bragg peak (S1 has 0.92; above 0.5 not counted as a glass). Share of the nominal anions bonded to another one.
```
melt  quench   E - E(S1)  V/V(S1)  Bragg peak  paired anions
   1  at once      +67.0     1.11        0.11           0.00
   2  at once      +90.7     1.13        0.16           0.00
   3  at once     +102.8     1.16        0.15           0.00
   4  at once      +78.6     1.13        0.11           0.00
   5  at once      +85.9     1.14        0.13           0.00
   1  cooled       +57.3     1.11        0.11           0.00
   2  cooled       +71.1     1.12        0.10           0.00
   3  cooled       +70.4     1.16        0.14           0.00
   4  cooled       +65.5     1.17        0.12           0.00
   5  cooled       +84.0     1.13        0.15           0.00
at once: 5 glasses, lowest +67.0, mean +85.0, standard deviation 13.4
cooled: 5 glasses, lowest +57.3, mean +69.7, standard deviation 9.7
```

The samples are small and were cooled in picoseconds, so a real amorphous film would lie lower, and the limit is an upper bound. The standard deviation is between melts, and leaves out the error of the potential. Only lattices were compared, with nothing calculated of the interface or of reactions at it. Matches in large cells often arise by chance.

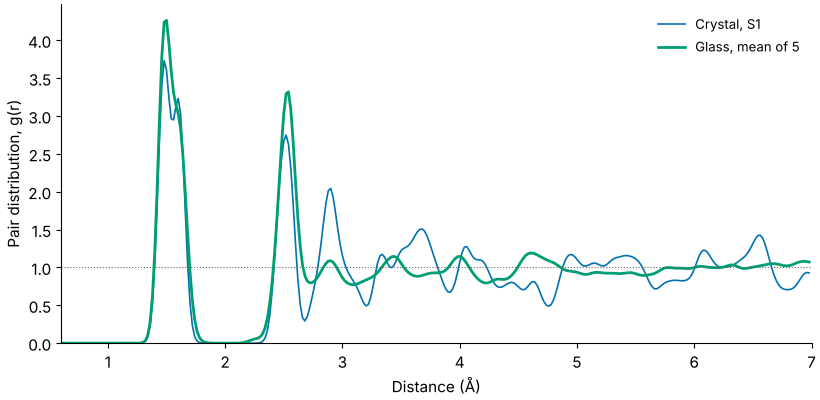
The pair distribution of all atoms in S1 and in the cooled glasses, broadened by 0.05 Å.

Each close polymorph's matches follow. Planes are indexed in the conventional cell on the first line, and a positive strain stretches the film.

```
F1: P-1, a b c 7.582 10.374 11.920, angles 85.4 84.3 87.1, from DFT, at this ordering's positions with shared sites taken as one
substrate  face        film plane  cells, film:substrate  area (Å²)  film's strains (%)
Au         (1 1 1)     (0 0 1)                      1:11       80.2  +1.25 +0.82
LaAlO3     (0 1 -1 2)  (0 1 1)                       1:4      114.4  +1.88 -2.23
Cu         (1 1 1)     (0 1 1)                      1:21      115.3  +2.35 -1.88
substrates that match: 3 of 29
```

```
F2: P1, a b c 7.458 10.397 12.717, angles 105.5 100.7 92.6, from DFT, at this ordering's positions with shared sites taken as one
substrate  face        film plane  cells, film:substrate  area (Å²)  film's strains (%)
Au         (1 1 1)     (0 0 1)                      1:11       80.2  +2.96 +0.55
Pt         (1 1 1)     (0 1 -1)                     1:15      100.2  -0.74 -2.04
substrates that match: 2 of 29
```

```
F3: P2_1, a b c 7.182 4.568 10.357, angles 90.0 99.5 90.0, from DFT, at this ordering's positions with shared sites taken as one
substrate  face        film plane  cells, film:substrate  area (Å²)  film's strains (%)
TiO2       (0 0 1)     (1 0 1)                       1:3       63.0  +1.49 +0.33
MgF2       (0 0 1)     (1 0 1)                       1:3       63.3  +1.76 +0.60
CdTe       (0 0 1)     (1 0 1)                       1:3       63.8  +2.15 +0.99
KBr        (0 0 1)     (1 0 1)                       1:3       64.1  +2.37 +1.19
MgO        (1 1 1)     (1 0 0)                      2:12       91.1  -0.99 -2.78
SiC        (0 0 0 1)   (1 0 0)                      2:12       98.2  +2.81 +0.95
substrates that match: 7 of 29, the first 6 shown
```

```
S1491: P1, a b c 8.125 10.978 11.794, angles 105.8 101.1 98.4, from DFT
substrates that match: 0 of 29
```

```
S1390: P1, a b c 4.529 6.991 15.707, angles 87.1 89.7 89.9, from DFT
substrate  face        film plane  cells, film:substrate  area (Å²)  film's strains (%)
MgF2       (0 0 1)     (0 0 1)                       2:3       63.3  +1.46 -1.42
TiO2       (0 0 1)     (0 0 1)                       2:3       63.0  +1.19 -1.68
CdTe       (0 0 1)     (0 0 1)                       2:3       63.8  +1.85 -1.04
KBr        (0 0 1)     (0 0 1)                       2:3       64.1  +2.06 -0.83
KCl        (0 0 1)     (0 1 -1)                      1:4       77.6  +0.67 -2.75
substrates that match: 5 of 29
```

```
S1487: P1, a b c 7.373 7.389 9.815, angles 83.1 82.4 67.2, from DFT
substrate  face        film plane  cells, film:substrate  area (Å²)  film's strains (%)
Pt         (1 1 1)     (1 1 0)                      1:12       80.2  +2.09 -2.02
InP        (0 0 1)     (0 0 1)                       2:6      104.0  +1.93 +1.53
Ge         (0 0 1)     (0 0 1)                       2:6       95.9  -2.09 -2.48
MgO        (0 0 1)     (0 0 1)                      2:12      105.2  +2.53 +2.12
GaAs       (0 0 1)     (0 0 1)                       2:6       95.7  -2.17 -2.56
KTaO3      (0 0 1)     (0 0 1)                       2:6       95.1  -2.49 -2.88
substrates that match: 7 of 29, the first 6 shown
```

```
S1490: P1, a b c 8.249 11.466 11.501, angles 107.3 103.4 94.7, from DFT
substrate  face        film plane  cells, film:substrate  area (Å²)  film's strains (%)
LiF        (0 0 1)     (0 1 0)                      1:12       94.9  +2.35 +0.48
AlN        (0 0 0 1)   (0 1 -1)                     1:13      108.3  +2.57 -2.55
substrates that match: 2 of 29
```

```
S1493: P1, a b c 8.308 11.439 11.601, angles 109.2 102.9 94.8, from DFT
substrate  face        film plane  cells, film:substrate  area (Å²)  film's strains (%)
LiF        (0 0 1)     (0 1 0)                      1:12       94.9  +1.85 -0.84
substrates that match: 1 of 29
```

```
S1494: P1, a b c 8.338 11.370 11.438, angles 106.7 95.0 102.4, from DFT
substrate  face        film plane  cells, film:substrate  area (Å²)  film's strains (%)
AlN        (0 0 0 1)   (0 1 -1)                     1:13      108.3  +1.22 -2.57
LiF        (0 0 1)     (0 0 1)                      1:12       94.9  +2.81 -0.31
substrates that match: 2 of 29
```

Those substrates' conventional cells, in Å, as relaxed in r²SCAN+rVV10:
```
Au       Fm-3m     4.103 4.103 4.103
LaAlO3   R-3c      5.351 5.351 13.075
Cu       Fm-3m     3.561 3.561 3.561
Pt       Fm-3m     3.929 3.929 3.929
TiO2     P4_2/mnm  4.583 4.583 2.951
MgF2     P4_2/mnm  4.595 4.595 3.030
CdTe     F-43m     6.523 6.523 6.523
KBr      Fm-3m     6.537 6.537 6.537
MgO      Fm-3m     4.187 4.187 4.187
SiC      P6_3mc    3.074 3.074 10.063
KCl      Fm-3m     6.230 6.230 6.230
InP      F-43m     5.887 5.887 5.887
Ge       Fd-3m     5.654 5.654 5.654
GaAs     F-43m     5.649 5.649 5.649
KTaO3    Pm-3m     3.982 3.982 3.982
LiF      Fm-3m     3.977 3.977 3.977
AlN      P6_3mc    3.101 3.101 4.969
```
